# Thermal expansion and heat capacity: BaZn3Au5, polymorph S248

BaZn3Au5 is treated as an alloy, with no charges.

The phonons here are calculated in the learned interatomic potential that was used for the structure search.

A harmonic crystal doesn't expand. A real one does because its frequencies change with strain, so that straining it can lower the phonons' free energy at the cost of some elastic energy. Two routes are taken. The first expands to first order about the static structure, which gives every direction. The second finds the least of the free energy over several volumes, which also gives the bulk modulus against temperature, but it keeps the static shape of the cell at each volume. Neither includes the change of frequency that the phonons' own amplitudes bring.

## Polymorph S248

The structure (P1, 18 atoms) was taken from DFT and relaxed again in the learned potential, since phonons need a structure at rest in the forces that are used. Its volume went from 20.178 to 19.916 Å³ per atom, a change of −1.3%, and the furthest that an atom moved within the cell was 0.115 Å. The conventional cell is then a = 5.462, b = 7.320 and c = 9.182 Å, with α = 80.7°, β = 82.1° and γ = 86.2°.

The force constants come from moving each of the 18 atoms of the primitive cell by ±0.02 Å along three axes, in a supercell of 2232 atoms whose shortest repeat is 37.5 Å. On a mesh of 12×10×8 wave vectors, which avoids Γ, the frequencies reach 7.18 THz and average 3.11 THz. The lowest is 0.13 THz, so none is imaginary.

The mesh's modes are spread as follows, per atom of the crystal. Each mode is divided among the elements by their shares of its kinetic energy.

| Frequency (THz) | All | Zn | Ba | Au |
| --- | --- | --- | --- | --- |
| 0.00 to 0.24 | 0.0009 | 0.0001 | 0.0001 | 0.0007 |
| 0.24 to 0.48 | 0.0082 | 0.0012 | 0.0008 | 0.0062 |
| 0.48 to 0.72 | 0.0483 | 0.0064 | 0.0050 | 0.0368 |
| 0.72 to 0.96 | 0.0888 | 0.0105 | 0.0089 | 0.0695 |
| 0.96 to 1.20 | 0.1289 | 0.0139 | 0.0105 | 0.1045 |
| 1.20 to 1.44 | 0.1936 | 0.0190 | 0.0114 | 0.1633 |
| 1.44 to 1.68 | 0.2023 | 0.0184 | 0.0121 | 0.1718 |
| 1.68 to 1.92 | 0.1912 | 0.0166 | 0.0167 | 0.1579 |
| 1.92 to 2.16 | 0.1877 | 0.0168 | 0.0398 | 0.1311 |
| 2.16 to 2.40 | 0.1932 | 0.0208 | 0.0520 | 0.1203 |
| 2.40 to 2.63 | 0.1676 | 0.0195 | 0.0587 | 0.0894 |
| 2.63 to 2.87 | 0.1458 | 0.0213 | 0.0455 | 0.0790 |
| 2.87 to 3.11 | 0.1544 | 0.0265 | 0.0447 | 0.0833 |
| 3.11 to 3.35 | 0.1216 | 0.0384 | 0.0139 | 0.0694 |
| 3.35 to 3.59 | 0.1282 | 0.0564 | 0.0052 | 0.0666 |
| 3.59 to 3.83 | 0.0912 | 0.0382 | 0.0018 | 0.0513 |
| 3.83 to 4.07 | 0.1017 | 0.0589 | 0.0015 | 0.0413 |
| 4.07 to 4.31 | 0.1272 | 0.0778 | 0.0019 | 0.0475 |
| 4.31 to 4.55 | 0.1074 | 0.0654 | 0.0008 | 0.0412 |
| 4.55 to 4.79 | 0.1116 | 0.0808 | 0.0010 | 0.0297 |
| 4.79 to 5.03 | 0.0160 | 0.0125 | 0.0001 | 0.0033 |
| 5.03 to 5.27 | 0.0981 | 0.0720 | 0.0004 | 0.0258 |
| 5.27 to 5.51 | 0.0538 | 0.0391 | 0.0003 | 0.0145 |
| 5.51 to 5.75 | 0.1098 | 0.0845 | 0.0002 | 0.0252 |
| 5.75 to 5.99 | 0.0447 | 0.0354 | 0.0000 | 0.0093 |
| 5.99 to 6.23 | 0.0461 | 0.0358 | 0.0000 | 0.0103 |
| 6.23 to 6.47 | 0.0204 | 0.0164 | 0.0000 | 0.0040 |
| 6.95 to 7.19 | 0.1111 | 0.0976 | 0.0001 | 0.0135 |

### Heat capacity and entropy

With x = hν/kT, a mode adds k·x²eˣ/(eˣ − 1)² to the heat capacity, k[x/(eˣ − 1) − ln(1 − e⁻ˣ)] to the entropy, and hν/2 + kT ln(1 − e⁻ˣ) to the free energy. These are averaged over the mesh, and given per atom. The mean square frequency is 12.36 THz², which corresponds to a Debye temperature of (h/k)·√(5⟨ν²⟩/3) = 218 K.

| T (K) | Free energy (meV) | Energy (meV) | Entropy (k) | Cv (k) | Cv (J/(g K)) |
| --- | --- | --- | --- | --- | --- |
| 0 | 19.28 | 19.28 | 0.0000 | 0.0000 | 0.0000 |
| 30 | 18.88 | 20.17 | 0.4980 | 0.9292 | 0.0527 |
| 40 | 18.31 | 21.14 | 0.8190 | 1.3096 | 0.0743 |
| 50 | 17.47 | 22.40 | 1.1460 | 1.6212 | 0.0920 |
| 75 | 14.15 | 26.52 | 1.9135 | 2.1485 | 0.1220 |
| 100 | 9.30 | 31.50 | 2.5758 | 2.4425 | 0.1386 |
| 125 | 3.13 | 36.96 | 3.1408 | 2.6134 | 0.1483 |
| 150 | −4.18 | 42.71 | 3.6273 | 2.7186 | 0.1543 |
| 200 | −21.60 | 54.70 | 4.4273 | 2.8337 | 0.1608 |
| 250 | −42.10 | 67.05 | 5.0664 | 2.8910 | 0.1641 |
| 300 | −65.10 | 79.58 | 5.5966 | 2.9233 | 0.1659 |
| 350 | −90.22 | 92.22 | 6.0488 | 2.9432 | 0.1671 |
| 400 | −117.14 | 104.93 | 6.4428 | 2.9563 | 0.1678 |
| 450 | −145.67 | 117.69 | 6.7915 | 2.9653 | 0.1683 |
| 500 | −175.62 | 130.48 | 7.1043 | 2.9718 | 0.1687 |
| 600 | −239.25 | 156.13 | 7.6470 | 2.9804 | 0.1692 |
| 700 | −307.17 | 181.84 | 8.1068 | 2.9856 | 0.1695 |
| 800 | −378.79 | 207.58 | 8.5057 | 2.9889 | 0.1697 |
| 900 | −453.63 | 233.35 | 8.8579 | 2.9912 | 0.1698 |
| 1000 | −531.35 | 259.13 | 9.1731 | 2.9929 | 0.1699 |

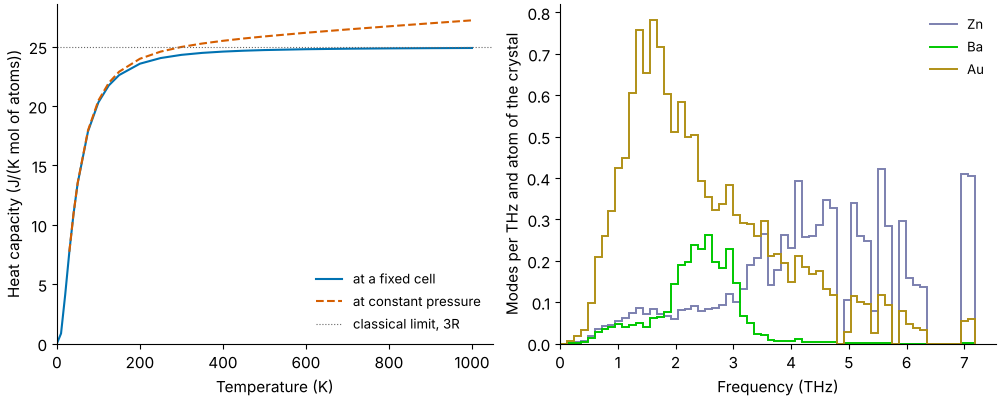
The lattice's heat capacity in S248 (left), and the density of the phonons from which it comes, divided among the elements by their shares of each mode's kinetic energy (right).

### Stiffness

The cell was strained by ±0.6% in each of the six Voigt directions, with shears as engineering strains, and its atoms were relaxed each time. x, y and z are the Cartesian axes in which the conventional cell's unit vectors are a = (1.000, 0.000, 0.000), b = (0.067, 0.998, 0.000), c = (0.137, 0.153, 0.979). Stresses are in GPa, and positive in tension.

| Strain | xx | yy | zz | yz | xz | xy | Energy (meV/atom) | Largest shift (Å) |
| --- | --- | --- | --- | --- | --- | --- | --- | --- |
| +xx | 0.666 | 0.446 | 0.472 | −0.005 | −0.022 | 0.013 | 0.250 | 0.011 |
| −xx | −0.699 | −0.460 | −0.490 | 0.004 | 0.027 | −0.014 | 0.259 | 0.012 |
| +yy | 0.442 | 0.802 | 0.457 | −0.037 | 0.005 | 0.069 | 0.301 | 0.013 |
| −yy | −0.464 | −0.841 | −0.479 | 0.040 | −0.005 | −0.075 | 0.311 | 0.013 |
| +zz | 0.470 | 0.460 | 0.638 | −0.049 | 0.029 | −0.027 | 0.240 | 0.013 |
| −zz | −0.492 | −0.475 | −0.674 | 0.049 | −0.032 | 0.030 | 0.249 | 0.012 |
| +yz | −0.006 | −0.040 | −0.050 | 0.122 | −0.025 | 0.028 | 0.046 | 0.010 |
| −yz | 0.003 | 0.037 | 0.047 | −0.123 | 0.025 | −0.027 | 0.046 | 0.010 |
| +xz | −0.026 | 0.004 | 0.028 | −0.024 | 0.197 | −0.018 | 0.074 | 0.007 |
| −xz | 0.023 | −0.007 | −0.034 | 0.026 | −0.198 | 0.018 | 0.074 | 0.007 |
| +xy | 0.012 | 0.070 | −0.030 | 0.028 | −0.019 | 0.154 | 0.057 | 0.009 |
| −xy | −0.015 | −0.073 | 0.027 | −0.027 | 0.017 | −0.154 | 0.058 | 0.009 |

Each column of the stiffness is the difference between two such stresses over 0.012. So C₁₁ = (0.666 − (−0.699))/0.012 = 113.8 GPa. Making the matrix symmetric and giving it the relaxed structure's symmetry changes no entry by more than 0.1 GPa.

| C (GPa) | xx | yy | zz | yz | xz | xy |
| --- | --- | --- | --- | --- | --- | --- |
| xx | 113.8 | 75.5 | 80.2 | −0.8 | −4.1 | 2.2 |
| yy | 75.5 | 136.9 | 78.0 | −6.4 | 0.9 | 11.9 |
| zz | 80.2 | 78.0 | 109.4 | −8.1 | 5.1 | −4.8 |
| yz | −0.8 | −6.4 | −8.1 | 20.5 | −4.2 | 4.6 |
| xz | −4.1 | 0.9 | 5.1 | −4.2 | 33.0 | −3.0 |
| xy | 2.2 | 11.9 | −4.8 | 4.6 | −3.0 | 25.6 |

Its least eigenvalue is 15.9 GPa, so it resists every strain. Its inverse is the compliance S, and one over the sum of S's upper left nine entries is the static bulk modulus under even pressure, 89.6 GPa.

### Grüneisen parameters

The force constants were calculated again in each of the twelve strained cells. A mode with eigenvector e and angular frequency ω then has γᵢ = −⟨e|∂D/∂εᵢ|e⟩/(2ω²) = −∂ln ω/∂εᵢ, where D is the dynamical matrix, and its volume parameter is the mean of γ along x, y and z. The optical modes at Γ are these. Modes within 0.005 THz share their mean.

| Mode | THz | Mostly | γ xx | γ yy | γ zz | γ volume |
| --- | --- | --- | --- | --- | --- | --- |
| 4 | 1.05 | Au 87% | 0.94 | 0.11 | −0.48 | 0.19 |
| 5 | 1.08 | Au 86% | 0.23 | −0.41 | 0.64 | 0.15 |
| 6 | 1.17 | Au 85% | −0.19 | −0.74 | 3.11 | 0.73 |
| 7 | 1.24 | Au 86% | 0.65 | −0.09 | −1.20 | −0.21 |
| 8 | 1.35 | Au 85% | 1.13 | 0.47 | 0.32 | 0.64 |
| 9 | 1.37 | Au 75% | 1.57 | 2.23 | −0.63 | 1.06 |
| 10 | 1.49 | Au 87% | 2.05 | 1.80 | 1.81 | 1.88 |
| 11 | 1.55 | Au 82% | 1.98 | 1.20 | 1.82 | 1.66 |
| 12 | 1.61 | Au 86% | 2.28 | 1.24 | 0.46 | 1.32 |
| 13 | 1.69 | Au 86% | 1.69 | 2.15 | 2.77 | 2.20 |
| 14 | 1.74 | Au 92% | 2.80 | 2.20 | 2.43 | 2.47 |
| 15 | 1.83 | Au 75% | 1.77 | 1.40 | 1.18 | 1.45 |
| 16 | 1.94 | Au 67% | 1.99 | 2.63 | 1.97 | 2.19 |
| 17 | 2.04 | Au 84% | 2.98 | 2.88 | 3.47 | 3.11 |
| 18 | 2.06 | Au 67% | 2.01 | 2.92 | 2.47 | 2.47 |
| 19 | 2.14 | Au 69% | 3.64 | 1.47 | 2.19 | 2.43 |
| 20 | 2.24 | Au 70% | 2.75 | 3.03 | 1.95 | 2.58 |
| 21 | 2.27 | Au 51% | 3.00 | 2.07 | 2.03 | 2.37 |
| 22 | 2.31 | Au 49% | 2.34 | 2.88 | 2.14 | 2.45 |
| 23 | 2.39 | Au 62% | 3.24 | 2.01 | 2.56 | 2.60 |
| 24 | 2.50 | Ba 58% | 2.19 | 1.57 | 3.41 | 2.39 |
| 25 | 2.61 | Au 74% | 2.84 | 2.92 | 2.29 | 2.69 |
| 26 | 2.65 | Au 44% | 3.53 | 1.62 | 2.77 | 2.64 |
| 27 | 2.71 | Au 55% | 2.32 | 3.10 | 2.42 | 2.61 |
| 28 | 2.82 | Au 46% | 3.06 | 1.68 | 2.71 | 2.48 |
| 29 | 2.91 | Au 73% | 2.70 | 2.98 | 2.25 | 2.65 |
| 30 | 3.03 | Au 57% | 2.19 | 2.63 | 2.43 | 2.42 |
| 31 | 3.10 | Au 56% | 2.08 | 2.36 | 2.53 | 2.32 |
| 32 | 3.18 | Au 54% | 2.78 | 2.17 | 3.39 | 2.78 |
| 33 | 3.27 | Au 59% | 2.45 | 2.45 | 4.17 | 3.02 |
| 34 | 3.41 | Au 57% | 2.67 | 2.78 | 2.27 | 2.57 |
| 35 | 3.49 | Au 62% | 1.81 | 2.70 | 2.20 | 2.23 |
| 36 | 3.57 | Zn 67% | 1.81 | 2.77 | 2.42 | 2.33 |
| 37 | 3.71 | Zn 55% | 1.72 | 2.91 | 2.27 | 2.30 |
| 38 | 3.86 | Zn 50% | 1.81 | 2.48 | 2.50 | 2.27 |
| 39 | 3.96 | Zn 71% | 1.48 | 2.78 | 2.65 | 2.31 |
| 40 | 4.13 | Au 57% | 1.67 | 2.91 | 1.83 | 2.14 |
| 41 | 4.21 | Zn 60% | 1.93 | 2.54 | 2.30 | 2.26 |
| 42 | 4.39 | Zn 62% | 1.56 | 2.93 | 1.93 | 2.14 |
| 43 | 4.48 | Zn 55% | 1.65 | 3.10 | 2.23 | 2.33 |
| 44 | 4.57 | Zn 77% | 1.20 | 3.05 | 2.13 | 2.12 |
| 45 | 4.77 | Zn 71% | 2.33 | 2.48 | 1.69 | 2.17 |
| 46 | 5.11 | Zn 73% | 2.04 | 2.51 | 2.40 | 2.32 |
| 47 | 5.24 | Zn 61% | 1.73 | 2.01 | 2.37 | 2.04 |
| 48 | 5.43 | Zn 75% | 1.86 | 2.13 | 1.79 | 1.93 |
| 49 | 5.58 | Zn 83% | 1.97 | 2.31 | 2.14 | 2.14 |
| 50 | 5.58 | Zn 79% | 2.07 | 1.93 | 1.94 | 1.98 |
| 51 | 6.03 | Zn 73% | 1.27 | 2.94 | 2.21 | 2.14 |
| 52 | 6.30 | Zn 81% | 2.14 | 1.97 | 1.98 | 2.03 |
| 53 | 7.00 | Zn 89% | 1.43 | 1.82 | 1.68 | 1.64 |
| 54 | 7.15 | Zn 88% | 1.54 | 1.96 | 1.67 | 1.72 |

Over the whole mesh, with the branches numbered by frequency at each wave vector:

| Branch | Range (THz) | Mean γ | Its standard deviation | Heat capacity at 300 K (k) | Mostly |
| --- | --- | --- | --- | --- | --- |
| 1 | 0.13 to 0.82 | −1.56 | 1.82 | 0.999 | Au 77% |
| 2 | 0.17 to 0.96 | −0.05 | 0.97 | 0.999 | Au 78% |
| 3 | 0.36 to 1.12 | 0.16 | 1.00 | 0.998 | Au 79% |
| 4 | 0.83 to 1.20 | 0.68 | 0.72 | 0.998 | Au 80% |
| 5 | 0.98 to 1.27 | 0.88 | 0.61 | 0.997 | Au 82% |
| 6 | 1.11 to 1.35 | 1.15 | 0.50 | 0.997 | Au 84% |
| 7 | 1.19 to 1.41 | 1.14 | 0.49 | 0.996 | Au 85% |
| 8 | 1.29 to 1.46 | 1.38 | 0.39 | 0.996 | Au 84% |
| 9 | 1.36 to 1.55 | 1.47 | 0.40 | 0.996 | Au 85% |
| 10 | 1.41 to 1.58 | 1.68 | 0.33 | 0.995 | Au 86% |
| 11 | 1.49 to 1.64 | 1.77 | 0.28 | 0.995 | Au 85% |
| 12 | 1.59 to 1.72 | 1.94 | 0.33 | 0.994 | Au 84% |
| 13 | 1.62 to 1.77 | 1.95 | 0.25 | 0.994 | Au 85% |
| 14 | 1.68 to 1.86 | 2.11 | 0.23 | 0.993 | Au 84% |
| 15 | 1.76 to 1.92 | 2.29 | 0.31 | 0.993 | Au 81% |
| 16 | 1.85 to 2.02 | 2.48 | 0.25 | 0.992 | Au 80% |
| 17 | 1.93 to 2.06 | 2.54 | 0.20 | 0.992 | Au 69% |
| 18 | 2.01 to 2.13 | 2.58 | 0.18 | 0.991 | Au 69% |
| 19 | 2.05 to 2.21 | 2.60 | 0.14 | 0.990 | Au 67% |
| 20 | 2.12 to 2.27 | 2.56 | 0.15 | 0.990 | Au 67% |
| 21 | 2.18 to 2.33 | 2.50 | 0.17 | 0.989 | Au 60% |
| 22 | 2.26 to 2.41 | 2.49 | 0.14 | 0.988 | Au 60% |
| 23 | 2.32 to 2.49 | 2.49 | 0.13 | 0.988 | Au 62% |
| 24 | 2.38 to 2.56 | 2.50 | 0.15 | 0.987 | Au 49% |
| 25 | 2.45 to 2.64 | 2.57 | 0.13 | 0.986 | Au 54% |
| 26 | 2.57 to 2.73 | 2.58 | 0.13 | 0.985 | Au 50% |
| 27 | 2.65 to 2.82 | 2.55 | 0.11 | 0.984 | Au 57% |
| 28 | 2.74 to 2.91 | 2.59 | 0.14 | 0.983 | Au 52% |
| 29 | 2.82 to 2.98 | 2.56 | 0.08 | 0.982 | Au 54% |
| 30 | 2.90 to 3.06 | 2.48 | 0.16 | 0.981 | Au 52% |
| 31 | 3.00 to 3.17 | 2.52 | 0.12 | 0.980 | Au 57% |
| 32 | 3.13 to 3.31 | 2.56 | 0.16 | 0.978 | Au 60% |
| 33 | 3.21 to 3.39 | 2.72 | 0.15 | 0.977 | Au 53% |
| 34 | 3.31 to 3.50 | 2.48 | 0.17 | 0.976 | Au 53% |
| 35 | 3.42 to 3.67 | 2.42 | 0.14 | 0.974 | Au 57% |
| 36 | 3.50 to 3.75 | 2.55 | 0.22 | 0.972 | Au 56% |
| 37 | 3.58 to 3.87 | 2.34 | 0.11 | 0.970 | Au 49% |
| 38 | 3.80 to 4.01 | 2.25 | 0.08 | 0.968 | Zn 56% |
| 39 | 3.93 to 4.17 | 2.17 | 0.07 | 0.966 | Zn 61% |
| 40 | 4.04 to 4.21 | 2.15 | 0.07 | 0.964 | Zn 65% |
| 41 | 4.16 to 4.31 | 2.27 | 0.06 | 0.963 | Zn 57% |
| 42 | 4.27 to 4.45 | 2.29 | 0.10 | 0.960 | Zn 60% |
| 43 | 4.43 to 4.56 | 2.28 | 0.05 | 0.958 | Zn 61% |
| 44 | 4.57 to 4.66 | 2.14 | 0.06 | 0.956 | Zn 72% |
| 45 | 4.64 to 4.79 | 2.21 | 0.06 | 0.954 | Zn 73% |
| 46 | 4.96 to 5.14 | 2.11 | 0.09 | 0.947 | Zn 76% |
| 47 | 5.04 to 5.24 | 2.06 | 0.09 | 0.945 | Zn 73% |
| 48 | 5.25 to 5.43 | 2.07 | 0.05 | 0.942 | Zn 72% |
| 49 | 5.50 to 5.63 | 2.02 | 0.08 | 0.937 | Zn 78% |
| 50 | 5.58 to 5.73 | 1.98 | 0.05 | 0.935 | Zn 76% |
| 51 | 5.88 to 6.03 | 2.09 | 0.04 | 0.928 | Zn 78% |
| 52 | 6.04 to 6.30 | 2.10 | 0.04 | 0.922 | Zn 79% |
| 53 | 6.97 to 7.07 | 1.65 | 0.01 | 0.901 | Zn 88% |
| 54 | 7.12 to 7.18 | 1.74 | 0.01 | 0.898 | Zn 87% |

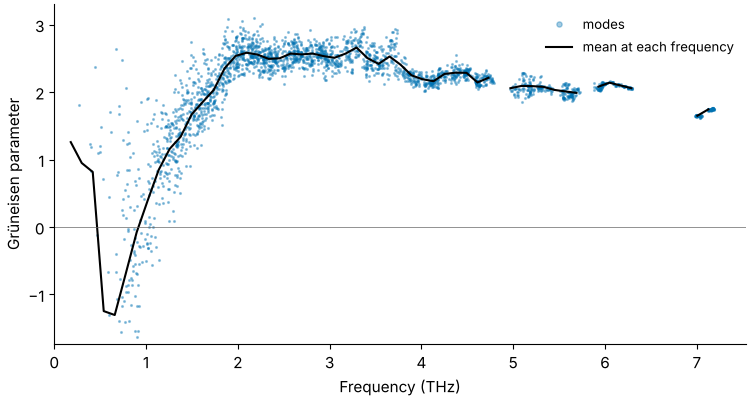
The volume Grüneisen parameters of 2,500 modes of S248 picked at random from the mesh, of which 18 lie outside the plot. A positive one softens as the crystal swells. Modes with a negative one hold 3.8% of the heat capacity at 300 K.

### Expansion to first order

Warming at a fixed cell builds up a thermal pressure, positive in compression, whose slope with temperature is Σ c·γᵢ/V over the modes, where c is a mode's heat capacity. Letting the cell yield turns that into α = S·Σ c·γ/V. At 300 K, Cv = 2.9233 k per atom and V = 19.916 Å³ per atom, so Cv/V = 2.0265 MPa/K.

| Direction | γ, weighted by heat capacity | Thermal pressure's slope (MPa/K) | α (10⁻⁶/K) |
| --- | --- | --- | --- |
| xx | 2.093 | 4.242 | 21.39 |
| yy | 2.016 | 4.086 | 12.69 |
| zz | 1.892 | 3.834 | 10.97 |
| yz | 0.022 | 0.044 | 12.69 |
| xz | 0.017 | 0.034 | 2.91 |
| xy | 0.050 | 0.101 | −3.67 |

The first three add up to a volume coefficient of 45.1×10⁻⁶/K, and the shears are engineering strains. The tensor's principal values are 5.1, 18.2, 21.8×10⁻⁶/K. Zero-point motion alone swells the static cell by 0.37% in volume. The heat capacity at constant pressure adds T·V·α·C·α, which is 0.0800 k per atom at 300 K.

| T (K) | γ = αBV/Cv | α along a (10⁻⁶/K) | along b | along c | α volume | Volume over the static one (%) | Cp (J/(K mol of atoms)) |
| --- | --- | --- | --- | --- | --- | --- | --- |
| 30 | 1.609 | 11.71 | 1.75 | −0.17 | 11.57 | 0.376 | 7.731 |
| 40 | 1.775 | 14.73 | 3.26 | 2.06 | 17.99 | 0.391 | 10.905 |
| 50 | 1.859 | 16.66 | 4.75 | 4.14 | 23.32 | 0.412 | 13.512 |
| 75 | 1.940 | 19.10 | 7.65 | 7.85 | 32.25 | 0.482 | 17.952 |
| 100 | 1.966 | 20.12 | 9.42 | 9.96 | 37.16 | 0.569 | 20.461 |
| 125 | 1.977 | 20.63 | 10.49 | 11.19 | 39.98 | 0.666 | 21.949 |
| 150 | 1.983 | 20.91 | 11.16 | 11.95 | 41.71 | 0.769 | 22.890 |
| 200 | 1.988 | 21.19 | 11.90 | 12.78 | 43.59 | 0.982 | 23.977 |
| 250 | 1.990 | 21.32 | 12.27 | 13.19 | 44.53 | 1.203 | 24.579 |
| 300 | 1.992 | 21.39 | 12.48 | 13.43 | 45.05 | 1.427 | 24.971 |
| 350 | 1.992 | 21.44 | 12.61 | 13.57 | 45.38 | 1.653 | 25.258 |
| 400 | 1.993 | 21.47 | 12.70 | 13.67 | 45.59 | 1.881 | 25.488 |
| 450 | 1.993 | 21.48 | 12.76 | 13.73 | 45.74 | 2.109 | 25.683 |
| 500 | 1.993 | 21.50 | 12.80 | 13.78 | 45.84 | 2.338 | 25.856 |
| 600 | 1.994 | 21.52 | 12.85 | 13.84 | 45.98 | 2.797 | 26.165 |
| 700 | 1.994 | 21.53 | 12.89 | 13.88 | 46.06 | 3.257 | 26.444 |
| 800 | 1.994 | 21.53 | 12.91 | 13.91 | 46.12 | 3.718 | 26.708 |
| 900 | 1.994 | 21.54 | 12.93 | 13.92 | 46.16 | 4.180 | 26.963 |
| 1000 | 1.994 | 21.54 | 12.94 | 13.93 | 46.18 | 4.641 | 27.212 |

Under 30 K the mesh is too coarse for the few modes that count.

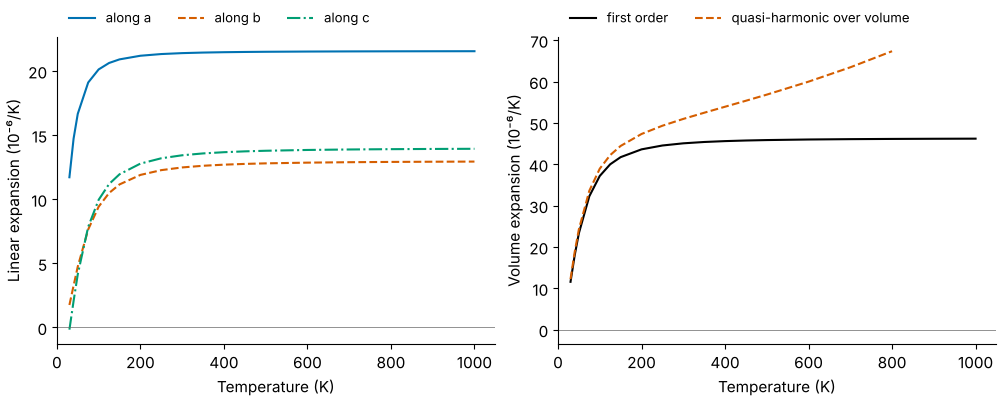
The coefficients of thermal expansion of S248, along the conventional cell's axes to first order (left) and of its volume (right). The quasi-harmonic curve ends where its least free energy leaves the volumes in the fit, or at 1,000 K.

### The quasi-harmonic approximation over volume

At each of these volumes the cell's shape and the atoms were relaxed in the static potential, and the phonons were calculated again. Energies are in meV per atom, the static one being measured from the static minimum.

| Change (%) | Volume (Å³/atom) | Static energy | Static pressure (GPa) | Lowest mode (THz) | Mean (THz) | Phonons' free energy at 0 K | 300 K | 600 K | 900 K | In the fit |
| --- | --- | --- | --- | --- | --- | --- | --- | --- | --- | --- |
| −3.5 | 19.219 | 7.34 | 3.493 | 0.13 | 3.344 | 20.74 | −59.69 | −228.66 | −437.82 | yes |
| −2.0 | 19.518 | 2.32 | 1.907 | 0.13 | 3.242 | 20.11 | −61.97 | −233.10 | −444.45 | yes |
| −1.0 | 19.717 | 0.57 | 0.925 | 0.13 | 3.175 | 19.70 | −63.52 | −236.14 | −448.99 | yes |
| 0.0 | 19.916 | 0.00 | 0.000 | 0.13 | 3.109 | 19.28 | −65.10 | −239.25 | −453.63 | yes |
| 1.0 | 20.115 | 0.54 | −0.868 | 0.12 | 3.044 | 18.88 | −66.70 | −242.38 | −458.32 | yes |
| 2.0 | 20.314 | 2.13 | −1.681 | 0.12 | 2.980 | 18.49 | −68.30 | −245.53 | −463.02 | yes |
| 3.5 | 20.613 | 6.33 | −2.804 | 0.12 | 2.887 | 17.91 | −70.75 | −250.33 | −470.20 | yes |
| 5.0 | 20.912 | 12.51 | −3.800 | 0.11 | 2.798 | 17.36 | −73.25 | −255.25 | −477.56 | yes |
| 7.0 | 21.310 | 23.35 | −4.895 | 0.10 | 2.696 | 16.72 | −75.93 | −260.52 | −485.44 | no |
| 9.5 | 21.808 | 40.55 | −6.149 | 0.12 | 2.565 | 15.91 | −79.57 | −267.70 | −496.19 | no |

Modes that are imaginary or under 0.1 THz are left out of the sums, and take their entropy with them. So the fit uses the longest run of volumes round the static one in which a real lowest mode keeps a third of its frequency, the share that is left out changes by under 0.05%, the cell relaxed, and the results lie on smooth curves.

The static energy is fitted by a third-order Birch–Murnaghan curve, which gives the calculated pressures within 0.02 GPa, and the phonons' free energy by a parabola, which misses it at 300 K by at most 0.013 meV per atom. Their sum F is least at the equilibrium volume. There B = V·∂²F/∂V², α = (∂s/∂V)/B with s the entropy, and Cp = Cv + T·V·B·α².

| T (K) | Volume (Å³/atom) | B (GPa) | α volume (10⁻⁶/K) | The same to first order | Cp (J/(K mol of atoms)) |
| --- | --- | --- | --- | --- | --- |
| 0 | 19.9885 | 88.2 | 0.0 | 0.0 | 0.000 |
| 50 | 19.9982 | 87.6 | 24.3 | 23.3 | 13.616 |
| 75 | 20.0130 | 87.0 | 33.6 | 32.3 | 18.054 |
| 100 | 20.0312 | 86.4 | 38.9 | 37.2 | 20.555 |
| 125 | 20.0515 | 85.7 | 42.2 | 40.0 | 22.037 |
| 150 | 20.0735 | 85.0 | 44.4 | 41.7 | 22.976 |
| 200 | 20.1197 | 83.6 | 47.3 | 43.6 | 24.068 |
| 250 | 20.1683 | 82.1 | 49.3 | 44.5 | 24.688 |
| 300 | 20.2191 | 80.6 | 51.0 | 45.1 | 25.109 |
| 350 | 20.2712 | 79.2 | 52.4 | 45.4 | 25.435 |
| 400 | 20.3254 | 77.7 | 53.9 | 45.6 | 25.714 |
| 450 | 20.3808 | 76.1 | 55.3 | 45.7 | 25.970 |
| 500 | 20.4379 | 74.6 | 56.8 | 45.8 | 26.216 |
| 600 | 20.5577 | 71.5 | 60.0 | 46.0 | 26.709 |
| 700 | 20.6851 | 68.2 | 63.4 | 46.1 | 27.235 |
| 800 | 20.8205 | 64.9 | 67.3 | 46.1 | 27.819 |

By 900 K the least free energy has left the volumes in the fit, and no value is given.

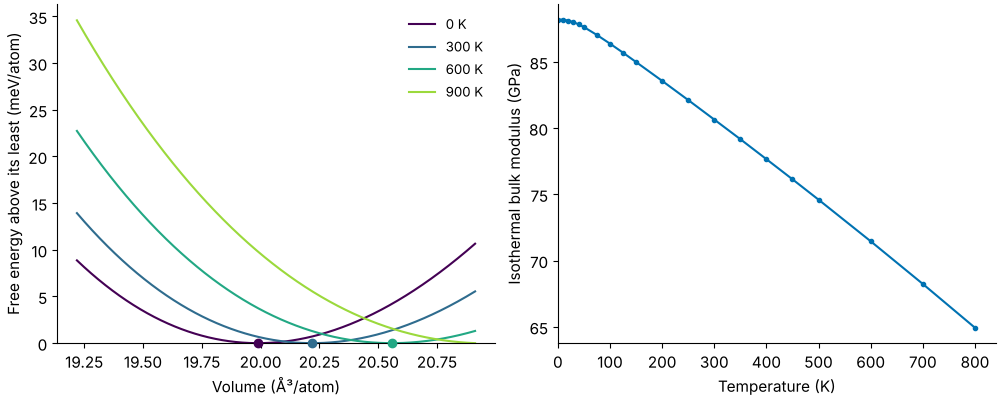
The fitted quasi-harmonic free energy of S248 against volume, each curve measured from its own lowest value, with a dot on each minimum that lies inside the range (left). The bulk modulus is the curvature at the minimum (right).

### Error bars

The first-order calculation was repeated with a supercell of 900 atoms, a mesh of 10×8×6 and strains of ±1.0%. Its lowest mode is 0.15 THz. At 300 K the two runs give the following.

| Run | α along a (10⁻⁶/K) | along b | along c | α volume | γ = αBV/Cv | Static B (GPa) | Cp (J/(K mol of atoms)) | Entropy (J/(K mol of atoms)) |
| --- | --- | --- | --- | --- | --- | --- | --- | --- |
| Main | 21.39 | 12.48 | 13.43 | 45.05 | 1.99 | 89.59 | 24.97 | 46.53 |
| Repeated | 21.13 | 12.42 | 13.61 | 44.91 | 1.99 | 89.60 | 24.97 | 46.53 |

The fit over volume was repeated without an outer volume.

| Fit | B (GPa) | α volume (10⁻⁶/K) |
| --- | --- | --- |
| All volumes | 80.64 | 50.95 |
| Without the smallest | 80.85 | 50.86 |
| Without the largest | 80.88 | 50.82 |

The potential was tested against r²SCAN+rVV10 in a cell of 18 atoms of S248, at rest and with every atom moved at random by about 0.06 Å along each axis, one way and then the opposite way. The part of the forces that changes sign is harmonic, and the part that keeps its sign is anharmonic.

| Part | DFT's rms force (eV/Å) | The potential's over DFT's, by least squares | Rms miss |
| --- | --- | --- | --- |
| Harmonic | 0.4097 | 1.00 | 4% |
| Anharmonic | 0.1031 | 0.99 | 4% |

Scaling each set of constants to match DFT gives a further row. The expansion goes as the cubic constants over the square of the harmonic ones, γ as their plain ratio, B as the harmonic ones, and the entropy as −1.5R times their logarithm.

| Value | Source | Arithmetic | Change |
| --- | --- | --- | --- |
| Volume expansion, first order (10⁻⁶/K) | supercell, mesh and strain | 44.91 − 45.05 | −0.14 |
| Volume expansion, first order (10⁻⁶/K) | the two theories | 50.95 − 45.05 | 5.90 |
| Volume expansion, first order (10⁻⁶/K) | the potential against DFT | 45.05 × (1.00²/0.99 − 1) | 0.46 |
| Volume expansion, quasi-harmonic over volume (10⁻⁶/K) | the two theories | 45.05 − 50.95 | −5.90 |
| Volume expansion, quasi-harmonic over volume (10⁻⁶/K) | the fit's range | 50.82 − 50.95 | −0.13 |
| Volume expansion, quasi-harmonic over volume (10⁻⁶/K) | the potential against DFT | 50.95 × (1.00²/0.99 − 1) | 0.51 |
| Grüneisen parameter, αBV/Cv | supercell, mesh and strain | 1.99 − 1.99 | 0.00 |
| Grüneisen parameter, αBV/Cv | the two theories | 5.90 × 0.0442, which is BV/Cv in 10⁶ K | 0.26 |
| Grüneisen parameter, αBV/Cv | the potential against DFT | 1.99 × (1.00/0.99 − 1) | 0.02 |
| Cp (J/(K mol of atoms)) | supercell, mesh and strain | 24.97 − 24.97 | 0.00 |
| Cp (J/(K mol of atoms)) | the expansion's bar | 2 × 5.92/45.05 × 0.67, which is Cp − Cv | 0.18 |
| Vibrational entropy (J/(K mol of atoms)) | supercell, mesh and strain | 46.53 − 46.53 | 0.00 |
| Vibrational entropy (J/(K mol of atoms)) | the potential against DFT | 1.5R × ln 1.00 | 0.00 |
| Static bulk modulus (GPa) | supercell, mesh and strain | 89.60 − 89.59 | 0.01 |
| Static bulk modulus (GPa) | the potential against DFT | 89.59 × (1/1.00 − 1) | 0.00 |
| Bulk modulus, quasi-harmonic over volume (GPa) | the fit's range | 80.88 − 80.64 | 0.24 |
| Bulk modulus, quasi-harmonic over volume (GPa) | the potential against DFT | 80.64 × (1/1.00 − 1) | 0.00 |

A value's bar is the root of the sum of the squares of its changes, and at least one in the last place that is printed.

## The polymorph's values

| At 300 K | Value | Error bar | The bar covers |
| --- | --- | --- | --- |
| Volume expansion, first order (10⁻⁶/K) | 45.1 | ±5.9 | supercell, mesh and strain; the two theories; the potential against DFT |
| Volume expansion, quasi-harmonic over volume (10⁻⁶/K) | 51.0 | ±5.9 | the two theories; the fit's range; the potential against DFT |
| Grüneisen parameter, αBV/Cv | 1.99 | ±0.26 | supercell, mesh and strain; the two theories; the potential against DFT |
| Cp (J/(K mol of atoms)) | 24.97 | ±0.18 | supercell, mesh and strain; the expansion's bar |
| Vibrational entropy (J/(K mol of atoms)) | 46.53 | ±0.01 | supercell, mesh and strain; the potential against DFT |
| Static bulk modulus (GPa) | 89.6 | ±0.1 | supercell, mesh and strain; the potential against DFT |
| Bulk modulus, quasi-harmonic over volume (GPa) | 80.6 | ±0.2 | the fit's range; the potential against DFT |
| Cp (J/(g K)) | 0.170 | ±0.001 | supercell, mesh and strain; the expansion's bar |
| Debye temperature of the hot limit, from the mean square frequency (K) | 218 | not calculated | nothing |

The linear expansion of S248 at 300 K, to first order and in 10⁻⁶/K, is:

| Run | Along a | Along b | Along c | Least principal value | Middle | Greatest |
| --- | --- | --- | --- | --- | --- | --- |
| Main | 21.4 | 12.5 | 13.4 | 5.1 | 18.2 | 21.8 |
| Repeated with other settings | 21.1 | 12.4 | 13.6 | 5.1 | 18.3 | 21.5 |

As a test, six supercells were drawn from the harmonic phonons' own distribution of displacements, with zero-point motion. This is the rms force that the harmonic constants miss in them, as a share of the whole, at the first of 100, 300 and 600 K where it passes 40%. The test's supercell is smaller than the phonons', and has harmonic constants of its own. A large share need not shift an element's mean frequency much.

| T (K) | All atoms of S248 | Zn | Ba | Au |
| --- | --- | --- | --- | --- |
| 600 | 46% | 44% | 33% | 48% |

No bar covers anharmonicity beyond the quasi-harmonic level or the functional's error. The test against DFT enters only as overall ratios of the forces in a fixed cell, and strains nothing, so the potential's error can be far over these bars, most of all in the bulk modulus. In S248 46% of the rms force at 600 K isn't harmonic, so its values at that temperature and above are rough. Values above room temperature assume that the phase survives. The electrons' heat capacity is left out.
